# The vibrations of Li20Zr2Ti

Li20Zr2Ti is treated as an alloy, with no charges. These are the harmonic vibrations of its low states, in a learned interatomic potential.

## S1, at 0.0 meV/atom

Harmonic phonons, in a supercell of 184 atoms: the mean frequency is 6.36 THz and the highest 10.28 THz.
At Γ, in THz: 0.00 0.00 0.00 0.57 0.58 0.70 0.94 0.95 1.16 1.49 1.49 1.81 1.89 1.90 2.32 2.46 2.46 2.59 2.59 2.97 3.08 3.08 3.37 3.44 3.44 3.76 3.99 3.99 4.22 4.39 4.39 4.88 4.90 4.90 5.03 5.03 5.41 5.42 5.50 5.69 5.69 6.05 6.05 6.19 6.32 6.32 6.60 6.61 6.84 6.84 6.85 7.02 7.02 7.14 7.14 7.22 7.22 7.24 7.25 7.49 7.52 8.13 8.67 9.14 9.54 9.84 10.07 10.21 10.28
At the few wave vectors tested for instability, no mode lies below 0.3i THz.
On the mesh, 0.2% of the modes came out below 0.3i THz. Imaginary modes count as real in what follows.
The zero-point energy is 39.5 meV/atom. The vibrational free energy is -1.3 meV/atom at 300 K and -269.5 at 900 K, with entropies of 3.33 and 6.51 k per atom.

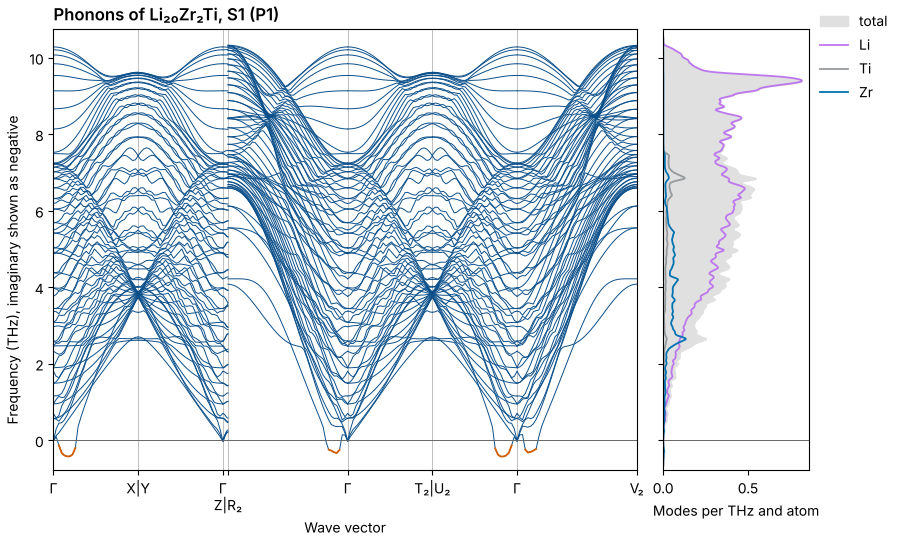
The phonon dispersion of S1, the lowest state, and its density of states by element, from finite displacements in a supercell of 1104 atoms in the learned potential, with no splitting of longitudinal and transverse optical modes at Γ. A branch dips to 0.42i THz, but only where it is interpolated: at the wave vectors that the supercell holds, none is imaginary. The top tenth of the frequency range, which ends near 10.3 THz, is 100% Li by kinetic energy, and the lowest 15% of the modes are 67% Li and 27% Zr.

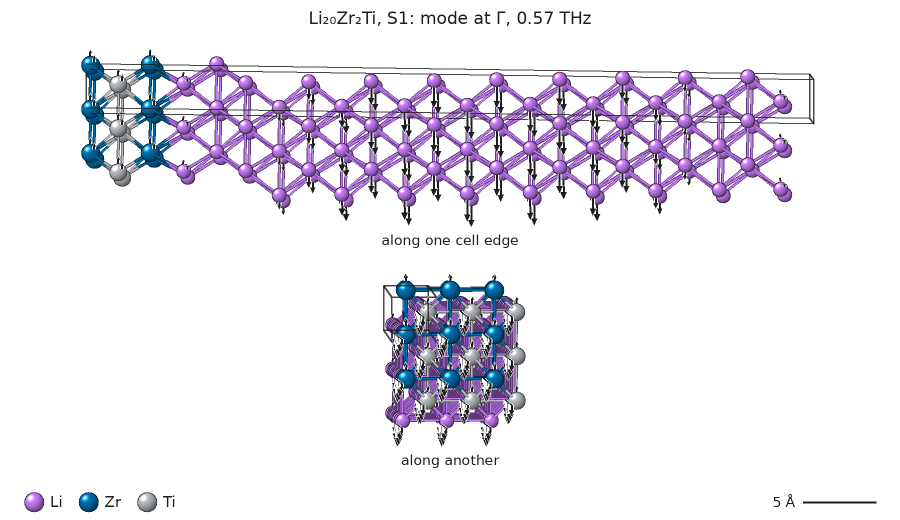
The lowest optical mode at Γ, in S1: 0.57 THz (19 cm⁻¹). By kinetic energy it is 73% Li and 21% Zr. The arrows give the atoms' displacements, much enlarged and seen along two edges of the cell. Those under 15% of the largest are left out.

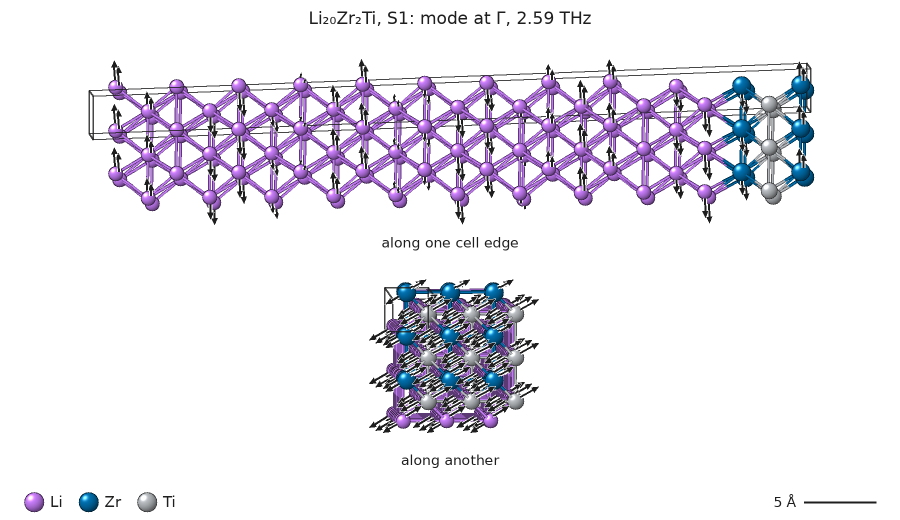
The mode at Γ in which Zr carries most of the motion, in S1: 2.59 THz (87 cm⁻¹). By kinetic energy it is 58% Zr and 42% Li. The arrows give the atoms' displacements, much enlarged and seen along two edges of the cell. Those under 15% of the largest are left out.

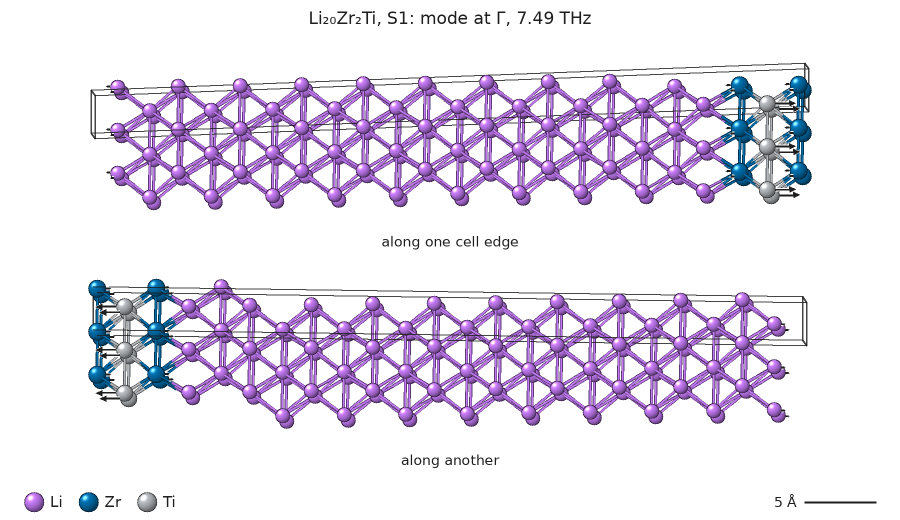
The mode at Γ in which Ti carries most of the motion, in S1: 7.49 THz (250 cm⁻¹). By kinetic energy it is 77% Ti and 19% Zr. The arrows give the atoms' displacements, much enlarged and seen along two edges of the cell. Those under 15% of the largest are left out.

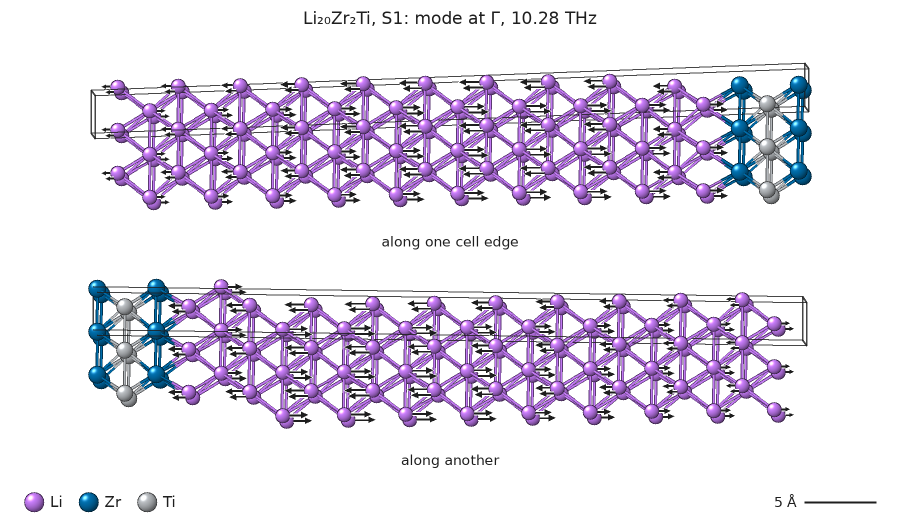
The highest mode at Γ, in S1: 10.28 THz (343 cm⁻¹). By kinetic energy it is 100% Li. The arrows give the atoms' displacements, much enlarged and seen along two edges of the cell. Those under 15% of the largest are left out.

## S2, at +1.4 meV/atom

Harmonic phonons, in a supercell of 184 atoms: the mean frequency is 6.42 THz and the highest 10.02 THz.
At the few wave vectors tested for instability, no mode lies below 0.3i THz.
The zero-point energy is 39.8 meV/atom. The vibrational free energy is 0.1 meV/atom at 300 K and -265.1 at 900 K, with entropies of 3.28 and 6.45 k per atom.

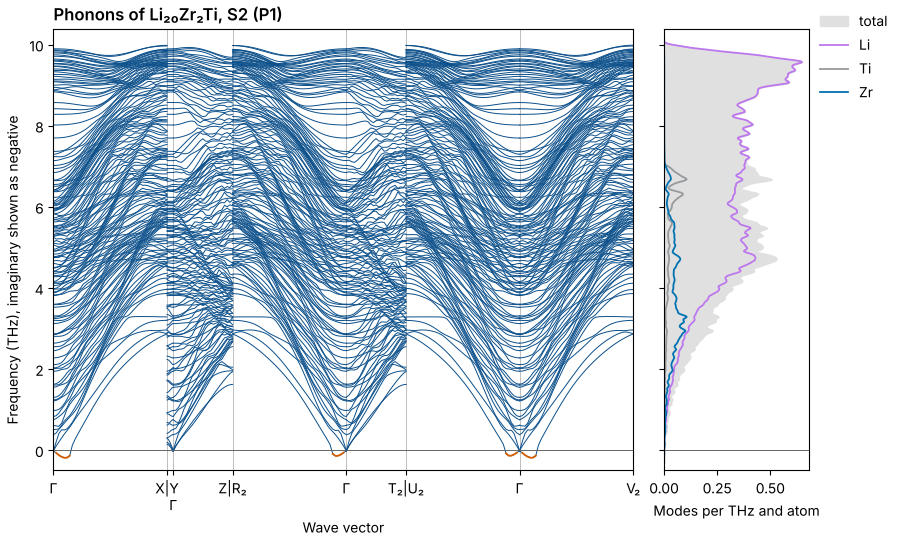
The phonon dispersion of S2, at +1.4 meV/atom, and its density of states by element, from finite displacements in a supercell of 1472 atoms in the learned potential, with no splitting of longitudinal and transverse optical modes at Γ. A branch dips to 0.19i THz, but only where it is interpolated: at the wave vectors that the supercell holds, none is imaginary. The top tenth of the frequency range, which ends near 10.0 THz, is 100% Li by kinetic energy, and the lowest 15% of the modes are 62% Li and 32% Zr.

## S4, at +4.2 meV/atom

Harmonic phonons, in a supercell of 184 atoms: the mean frequency is 6.38 THz and the highest 10.22 THz.
At the few wave vectors tested for instability, no mode lies below 0.3i THz.
The zero-point energy is 39.5 meV/atom. The vibrational free energy is -0.7 meV/atom at 300 K and -267.7 at 900 K, with entropies of 3.31 and 6.48 k per atom.

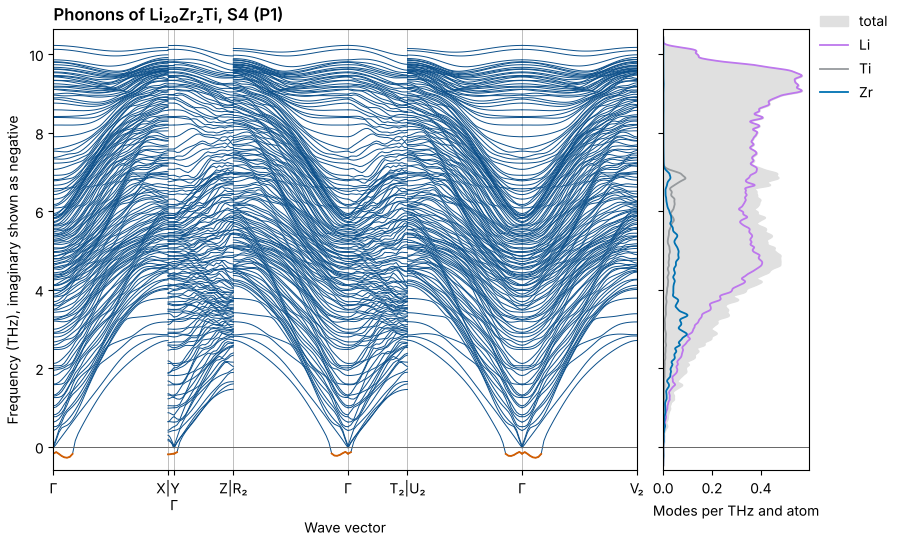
The phonon dispersion of S4, at +4.2 meV/atom, and its density of states by element, from finite displacements in a supercell of 1472 atoms in the learned potential, with no splitting of longitudinal and transverse optical modes at Γ. The softest mode is 0.28i THz, too little to call it unstable. The top tenth of the frequency range, which ends near 10.2 THz, is 100% Li by kinetic energy, and the lowest 15% of the modes are 63% Li and 31% Zr.
